# Piezoelectricity, polarisation and second harmonics: Ge2Bi3Sb3F32, polymorph F2

The nominal charges in Ge2Bi3Sb3F32 are Ge +4, Bi +3, Sb +5 and F -1.

The state of this polymorph that was run is F2-1.

## Strained cells

The point group 1 has no inversion centre, so a strain can polarise the crystal. The relaxed cell was strained in each of the six ways, in both senses, with the atoms held at their fractional places. Each cell gave its polarisation as a Berry phase, its stress and its forces, in r²SCAN+rVV10 in our DFT code, on a mesh of 4×3×3 k-points. Shears are engineering strains, and a positive stress is a tension. The phases are along the cell's three vectors, in cycles, and only their changes mean anything. For each cell our DFT code printed the axis, the mesh, and the electronic, ionic and total phases, and returned the stress in GPa, as xx, yy, zz, yz, xz and xy, and the forces in eV/Å:

```
strain xx +1%
b1 4×3×3 0.59592074 175.66855537 176.26447611
b2 4×3×3 0.59912484 160.38621832 160.98534316
b3 4×3×3 0.96264721 181.63374725 182.59639446
stress 2.4262 0.4989 0.5649 0.0188 -0.1231 -0.0769
F1 0.40209 -0.14258 -0.05017
F2 -0.00104 0.03230 -0.00576
F3 -0.18806 0.11467 -0.12281
F4 0.14077 -0.02222 -0.07855
F5 0.03294 0.00213 0.00818
F6 -0.19035 -0.02238 0.03837
F7 0.29660 0.00560 -0.02471
F8 0.01333 -0.01917 -0.01201
F9 0.03072 -0.05584 -0.04220
F10 0.10148 0.04085 0.04404
F11 0.02627 0.01697 0.00766
F12 0.05279 0.03588 0.02079
F13 -0.01905 -0.01774 0.02807
F14 0.11089 0.03582 0.04307
F15 -0.00438 0.01699 0.02695
F16 -0.24347 0.06146 0.06331
F17 -0.01503 -0.02878 0.00422
F18 -0.27699 0.08358 0.01821
F19 0.15775 -0.07425 0.05518
F20 -0.05744 -0.04665 -0.03950
F21 -0.05180 -0.03619 -0.01520
F22 0.22793 -0.00616 -0.16811
F23 -0.01872 0.03134 -0.02753
F24 -0.34210 -0.02040 0.04487
F25 -0.04917 -0.02545 -0.02449
F26 -0.16996 0.01486 0.08890
F27 0.01402 -0.00717 0.03142
F28 0.03690 0.01635 -0.01748
F29 -0.02464 0.00799 -0.01388
F30 -0.00982 -0.00813 -0.01083
F31 0.02891 0.03129 0.02366
F32 0.00937 0.01194 -0.01008
Ge1 0.05483 0.00516 -0.00784
Ge2 0.05131 -0.01354 -0.01262
Sb1 0.02246 -0.04290 -0.01938
Sb2 -0.17350 0.03445 0.01745
Sb3 -0.01197 -0.04690 0.12065
Bi1 -0.12698 -0.02006 0.03932
Bi2 0.06904 0.02245 -0.02345
Bi3 0.09405 0.03444 0.00228

strain xx -1%
b1 4×3×3 0.59363316 175.66855537 176.26218853
b2 4×3×3 0.60026675 160.38621832 160.98648507
b3 4×3×3 0.96160582 181.63374725 182.59535307
stress -2.6177 -0.5270 -0.5919 -0.0260 0.1357 0.0779
F1 -0.43247 0.15817 0.05571
F2 -0.00140 -0.03537 0.00858
F3 0.19298 -0.12160 0.13052
F4 -0.15283 0.02505 0.08935
F5 -0.03379 -0.00129 -0.01034
F6 0.20987 0.02519 -0.04325
F7 -0.32717 -0.00630 0.02807
F8 -0.01444 0.02095 0.00884
F9 -0.03564 0.05512 0.04658
F10 -0.11245 -0.04624 -0.05096
F11 -0.02746 -0.01936 -0.00743
F12 -0.05385 -0.03728 -0.02208
F13 0.02101 0.01859 -0.02849
F14 -0.11244 -0.03602 -0.04424
F15 0.00490 -0.01577 -0.02969
F16 0.26223 -0.06611 -0.07036
F17 0.01685 0.02954 -0.00418
F18 0.29689 -0.09538 -0.02132
F19 -0.16199 0.07759 -0.05729
F20 0.05911 0.05016 0.04203
F21 0.05293 0.03831 0.01449
F22 -0.23788 0.00682 0.17889
F23 0.01890 -0.03304 0.02833
F24 0.37668 0.02542 -0.05277
F25 0.04966 0.02544 0.03051
F26 0.17375 -0.01230 -0.09482
F27 -0.01424 0.00708 -0.03209
F28 -0.04316 -0.02464 0.01573
F29 0.02669 -0.01002 0.01198
F30 0.01053 0.00699 0.01066
F31 -0.03081 -0.03256 -0.02547
F32 -0.00872 -0.01160 0.01062
Ge1 -0.05600 -0.00430 0.01563
Ge2 -0.04880 0.01277 0.01220
Sb1 -0.02337 0.04892 0.01948
Sb2 0.18341 -0.04346 -0.02169
Sb3 0.01640 0.04971 -0.13368
Bi1 0.12912 0.02004 -0.03469
Bi2 -0.07443 -0.01891 0.02811
Bi3 -0.09858 -0.03029 -0.00147

strain yy +1%
b1 4×3×3 0.59246011 175.66855537 176.26101548
b2 4×3×3 0.60111649 160.38621832 160.98733481
b3 4×3×3 0.96282793 181.63374725 182.59657518
stress 0.4998 1.9884 0.9487 0.1432 0.1033 0.0277
F1 0.07907 -0.06615 -0.00824
F2 0.00528 0.25748 -0.03243
F3 -0.09224 0.09593 -0.06689
F4 0.02008 -0.01509 -0.00831
F5 0.01471 0.20206 0.09488
F6 -0.01031 0.01032 0.00751
F7 0.01336 -0.00510 0.00148
F8 0.01478 -0.17465 -0.02956
F9 0.00915 -0.03278 -0.00553
F10 0.01213 0.02539 0.00969
F11 -0.00355 0.11460 -0.06932
F12 0.09333 0.21180 0.09808
F13 -0.01741 -0.09413 0.12121
F14 0.09174 0.11544 0.06672
F15 -0.00646 0.11706 0.07427
F16 -0.02339 0.03158 0.01242
F17 -0.01189 -0.30394 0.05953
F18 -0.09289 0.05418 0.01016
F19 0.06783 -0.09107 0.05031
F20 -0.08353 -0.10922 -0.09308
F21 -0.09176 -0.17644 -0.03159
F22 0.01044 0.00918 -0.01281
F23 -0.03535 0.38466 -0.14745
F24 0.00152 -0.04006 0.01280
F25 -0.03237 -0.13520 -0.06132
F26 -0.03034 0.02800 0.00796
F27 0.03246 -0.09230 0.11101
F28 0.02937 0.05101 -0.01163
F29 -0.00381 -0.05718 -0.09298
F30 -0.01325 -0.29403 -0.18138
F31 0.02394 0.14218 0.05592
F32 0.01986 0.06993 -0.07630
Ge1 0.01306 -0.17818 0.13648
Ge2 0.00244 0.02711 -0.01175
Sb1 -0.01519 -0.01538 0.04098
Sb2 0.05494 -0.03874 -0.02605
Sb3 0.03336 -0.02763 -0.05462
Bi1 -0.04634 -0.03877 0.00694
Bi2 0.00065 0.04250 0.02076
Bi3 -0.03343 -0.00437 0.02215

strain yy -1%
b1 4×3×3 0.59713914 175.66855537 176.26569451
b2 4×3×3 0.59822281 160.38621832 160.98444113
b3 4×3×3 0.96145604 181.63374725 182.59520329
stress -0.5261 -2.1155 -1.0029 -0.1580 -0.1161 -0.0394
F1 -0.07942 0.06630 0.00873
F2 -0.00820 -0.27762 0.04426
F3 0.09460 -0.09741 0.06986
F4 -0.02388 0.01595 0.00843
F5 -0.01627 -0.21575 -0.10614
F6 0.01364 -0.01046 -0.00766
F7 -0.01165 0.00550 -0.00185
F8 -0.01692 0.19298 0.02091
F9 -0.01265 0.02970 0.00601
F10 -0.01429 -0.02615 -0.00974
F11 0.00520 -0.12110 0.07482
F12 -0.10167 -0.22076 -0.10681
F13 0.01930 0.09538 -0.12633
F14 -0.09676 -0.12252 -0.07224
F15 0.00696 -0.12313 -0.07525
F16 0.02215 -0.02941 -0.01164
F17 0.01232 0.32495 -0.07012
F18 0.09910 -0.05282 -0.00939
F19 -0.07006 0.09438 -0.05368
F20 0.08974 0.10953 0.09808
F21 0.10210 0.19226 0.03401
F22 -0.01136 -0.01000 0.01288
F23 0.03851 -0.41330 0.16181
F24 -0.00367 0.04447 -0.01457
F25 0.03280 0.14142 0.06565
F26 0.02871 -0.02696 -0.00675
F27 -0.03426 0.09442 -0.11452
F28 -0.03404 -0.06044 0.00992
F29 0.00575 0.05541 0.09235
F30 0.01410 0.30867 0.19418
F31 -0.02523 -0.14897 -0.05679
F32 -0.02152 -0.07052 0.08052
Ge1 -0.01087 0.18917 -0.14259
Ge2 0.00625 -0.03218 0.01294
Sb1 0.01625 0.02513 -0.04303
Sb2 -0.06241 0.04022 0.02743
Sb3 -0.03006 0.02369 0.05361
Bi1 0.04599 0.04060 -0.00372
Bi2 -0.00288 -0.04153 -0.02280
Bi3 0.03462 0.01092 -0.02080

strain zz +1%
b1 4×3×3 0.59567645 175.66855537 176.26423183
b2 4×3×3 0.59872035 160.38621832 160.98493867
b3 4×3×3 0.96106528 181.63374725 182.59481253
stress 0.5626 0.9459 2.1580 -0.2798 -0.0448 0.0045
F1 0.02041 -0.00974 -0.01926
F2 0.00381 0.09348 0.00092
F3 -0.09581 0.07627 -0.11335
F4 0.00277 0.00417 -0.05636
F5 0.01548 0.05465 0.08315
F6 0.00138 -0.00627 0.00839
F7 0.01509 -0.00080 -0.01177
F8 0.02664 -0.10119 -0.03764
F9 0.02799 -0.06267 -0.03718
F10 0.01504 0.00191 0.01560
F11 -0.00457 0.10109 -0.18378
F12 0.02688 0.04633 0.05410
F13 -0.06641 -0.16797 0.32031
F14 0.04473 0.04839 0.07567
F15 0.00058 0.08091 0.20828
F16 -0.01728 0.01734 0.03284
F17 0.00405 -0.09420 0.07772
F18 -0.02998 0.01344 0.01524
F19 0.08301 -0.06882 0.09190
F20 -0.05017 -0.04405 -0.09799
F21 -0.03195 -0.01300 0.00004
F22 0.16867 -0.00298 -0.21551
F23 -0.00393 0.08808 -0.07025
F24 -0.00822 -0.00117 0.02962
F25 -0.05402 -0.09675 -0.15577
F26 -0.12444 0.00308 0.14431
F27 0.05483 -0.16484 0.34708
F28 -0.01301 -0.01782 -0.03705
F29 -0.01043 -0.03465 -0.20337
F30 -0.00482 -0.14044 -0.15778
F31 0.04146 0.09638 0.14188
F32 0.03076 0.11275 -0.21225
Ge1 -0.02806 0.10511 -0.08328
Ge2 -0.03092 -0.01438 0.01753
Sb1 -0.03603 0.09927 -0.02272
Sb2 0.06173 0.02539 -0.03456
Sb3 -0.02820 0.04687 -0.04173
Bi1 -0.06784 -0.09298 0.10802
Bi2 0.03827 0.04175 -0.03433
Bi3 0.02252 -0.02195 0.05333

strain zz -1%
b1 4×3×3 0.59384254 175.66855537 176.26239792
b2 4×3×3 0.60069774 160.38621832 160.98691606
b3 4×3×3 0.96321228 181.63374725 182.59695953
stress -0.5942 -1.0057 -2.2914 0.2932 0.0430 -0.0141
F1 -0.01894 0.01002 0.02080
F2 -0.00591 -0.09930 -0.00839
F3 0.09773 -0.07970 0.11562
F4 -0.00562 -0.00303 0.05830
F5 -0.01555 -0.05717 -0.08892
F6 0.00142 0.00627 -0.00890
F7 -0.01386 0.00099 0.01124
F8 -0.02922 0.10489 0.04775
F9 -0.03459 0.06297 0.04142
F10 -0.01686 -0.00232 -0.01610
F11 0.00456 -0.10925 0.19225
F12 -0.02761 -0.04797 -0.05552
F13 0.07329 0.18382 -0.34085
F14 -0.04383 -0.05190 -0.07855
F15 -0.00051 -0.08529 -0.23473
F16 0.01698 -0.01507 -0.03290
F17 -0.00292 0.09704 -0.07625
F18 0.03253 -0.01509 -0.01537
F19 -0.08779 0.07129 -0.09228
F20 0.05319 0.04906 0.10235
F21 0.03367 0.01273 -0.00366
F22 -0.18001 0.00287 0.22405
F23 0.00325 -0.08997 0.07166
F24 0.00633 0.00363 -0.03278
F25 0.05867 0.10522 0.17774
F26 0.13287 -0.00056 -0.15205
F27 -0.06066 0.18070 -0.37168
F28 0.01236 0.01511 0.03735
F29 0.01097 0.04051 0.21856
F30 0.00501 0.14541 0.16122
F31 -0.04741 -0.10566 -0.15512
F32 -0.03319 -0.12115 0.22460
Ge1 0.03177 -0.10921 0.10093
Ge2 0.03985 0.01060 -0.02247
Sb1 0.04263 -0.10682 0.03269
Sb2 -0.07143 -0.03254 0.03640
Sb3 0.03303 -0.05040 0.04319
Bi1 0.06876 0.09580 -0.11018
Bi2 -0.04297 -0.04086 0.03968
Bi3 -0.01995 0.02435 -0.06111

strain yz +2%
b1 4×3×3 0.59719785 175.66855537 176.26575323
b2 4×3×3 0.59899176 160.38621832 160.98521008
b3 4×3×3 0.96247770 181.63374725 182.59622495
stress 0.0296 0.2384 -0.6255 1.8022 0.0228 0.2032
F1 0.02868 -0.02002 -0.03593
F2 -0.00958 -0.13304 0.11216
F3 0.17717 -0.17330 0.17693
F4 0.02906 -0.02320 -0.00092
F5 0.00961 0.19854 0.16663
F6 0.00406 0.00398 -0.01107
F7 -0.02398 -0.00559 0.00971
F8 -0.00866 0.03162 -0.12062
F9 0.02248 0.02084 -0.06180
F10 -0.00557 0.01089 0.01045
F11 0.01520 -0.20778 0.20409
F12 0.08453 0.19267 0.13446
F13 0.06559 0.29978 -0.37958
F14 0.09110 0.16141 0.13445
F15 -0.00097 0.10526 0.10781
F16 -0.02627 0.03371 0.02702
F17 -0.00763 0.18452 -0.15299
F18 -0.04563 0.04935 0.04759
F19 -0.11707 0.14841 -0.15183
F20 -0.11017 -0.18976 -0.15299
F21 -0.08126 -0.12303 -0.07183
F22 0.00471 -0.05746 0.00326
F23 0.03027 -0.33649 0.18193
F24 -0.01467 0.03875 -0.02028
F25 -0.02717 -0.10106 -0.12897
F26 0.03533 0.03387 -0.02982
F27 -0.06021 0.25249 -0.37137
F28 0.01699 -0.00320 -0.04733
F29 -0.00063 -0.13977 -0.13504
F30 -0.01674 -0.36802 -0.29914
F31 0.03520 0.10140 0.12506
F32 -0.02815 -0.23388 0.25543
Ge1 -0.05686 0.33228 0.14008
Ge2 0.03510 -0.04142 0.01122
Sb1 0.09010 0.08486 0.20748
Sb2 0.06208 -0.07489 0.07660
Sb3 -0.12094 -0.02624 0.08306
Bi1 -0.07103 -0.11963 -0.09713
Bi2 0.04153 0.10808 0.07822
Bi3 -0.04561 -0.01490 -0.02498

strain yz -2%
b1 4×3×3 0.59260365 175.66855537 176.26115903
b2 4×3×3 0.60025806 160.38621832 160.98647638
b3 4×3×3 0.96181456 181.63374725 182.59556181
stress -0.0597 -0.3640 0.5212 -1.7937 -0.0405 -0.2164
F1 -0.02816 0.02198 0.03456
F2 0.00527 0.11382 -0.10133
F3 -0.16622 0.16670 -0.16860
F4 -0.03231 0.02335 0.00309
F5 -0.00870 -0.22231 -0.18144
F6 -0.00293 -0.00524 0.01321
F7 0.02436 0.00544 -0.00920
F8 0.00756 -0.02001 0.11393
F9 -0.02320 -0.02256 0.05931
F10 0.00451 -0.01193 -0.01269
F11 -0.01137 0.18536 -0.17760
F12 -0.09213 -0.20691 -0.14236
F13 -0.05737 -0.28300 0.34674
F14 -0.09967 -0.17821 -0.14560
F15 0.00214 -0.11304 -0.11077
F16 0.02592 -0.03070 -0.02775
F17 0.00899 -0.16003 0.14121
F18 0.05013 -0.04871 -0.04494
F19 0.10533 -0.13914 0.14103
F20 0.12439 0.20350 0.16910
F21 0.08827 0.12623 0.07024
F22 -0.00537 0.05805 -0.00227
F23 -0.02848 0.31123 -0.17536
F24 0.01248 -0.03726 0.01810
F25 0.02988 0.11319 0.13729
F26 -0.03462 -0.03748 0.03383
F27 0.05335 -0.23980 0.34077
F28 -0.01758 -0.00070 0.04968
F29 0.00166 0.14648 0.15723
F30 0.01804 0.40602 0.32841
F31 -0.03792 -0.11420 -0.13104
F32 0.02467 0.22201 -0.23325
Ge1 0.06197 -0.32888 -0.15615
Ge2 -0.02446 0.03552 -0.00840
Sb1 -0.08624 -0.08664 -0.22443
Sb2 -0.07627 0.07116 -0.07798
Sb3 0.12563 0.02713 -0.07478
Bi1 0.06914 0.13326 0.10069
Bi2 -0.05330 -0.11169 -0.08650
Bi3 0.04260 0.02800 0.03401

strain xz +2%
b1 4×3×3 0.59631071 175.66855537 176.26486609
b2 4×3×3 0.60028059 160.38621832 160.98649892
b3 4×3×3 0.96139649 181.63374725 182.59514374
stress -0.2869 0.2071 -0.1115 0.0294 1.1761 0.0321
F1 -0.10177 0.02636 0.07152
F2 -0.02287 -0.01151 0.02500
F3 -0.26978 0.16752 -0.19933
F4 -0.11403 0.02825 0.05645
F5 0.01740 -0.00888 0.01407
F6 0.02471 0.01132 -0.06056
F7 -0.08270 -0.01286 0.07618
F8 0.00326 0.00108 0.03976
F9 -0.10443 0.07546 0.12765
F10 0.05845 -0.02167 0.04734
F11 -0.01095 0.04220 -0.02722
F12 0.04412 0.06797 0.06808
F13 0.09284 0.06509 -0.14233
F14 0.10407 0.05667 0.07504
F15 0.09434 -0.00930 -0.00067
F16 0.12520 -0.01856 -0.09023
F17 0.02701 -0.02362 0.00054
F18 0.05251 -0.01859 -0.08687
F19 0.11072 -0.08069 0.14514
F20 -0.09811 -0.07999 -0.10735
F21 -0.06063 -0.04902 -0.05602
F22 -0.39699 0.01528 0.38683
F23 -0.07396 0.02982 -0.01428
F24 0.06100 -0.00513 -0.04144
F25 -0.07685 -0.04879 -0.06976
F26 0.21820 -0.00308 -0.22229
F27 0.08626 -0.05974 0.11548
F28 -0.00075 0.02608 -0.02089
F29 -0.04960 -0.00738 -0.00389
F30 -0.05343 -0.00900 -0.00982
F31 0.08553 0.06901 0.07525
F32 -0.04457 -0.01585 0.05422
Ge1 0.04205 -0.05698 -0.00801
Ge2 -0.07914 0.03847 -0.07925
Sb1 0.03242 0.06883 -0.06898
Sb2 0.04619 0.02616 0.12956
Sb3 0.35040 -0.14884 -0.09426
Bi1 0.09818 -0.12671 -0.16485
Bi2 -0.05211 0.07005 0.02464
Bi3 -0.08219 -0.06944 0.03550

strain xz -2%
b1 4×3×3 0.59309133 175.66855537 176.26164671
b2 4×3×3 0.59908107 160.38621832 160.98529939
b3 4×3×3 0.96308452 181.63374725 182.59683177
stress 0.2305 -0.2314 0.0651 -0.0339 -1.1566 -0.0403
F1 0.10014 -0.02596 -0.07262
F2 0.01880 0.00938 -0.02553
F3 0.28652 -0.18256 0.21308
F4 0.10247 -0.02905 -0.04979
F5 -0.01850 0.01077 -0.01200
F6 -0.01829 -0.01062 0.06308
F7 0.08292 0.01401 -0.07625
F8 -0.00311 -0.00156 -0.04017
F9 0.08886 -0.06875 -0.11495
F10 -0.06031 0.02042 -0.04597
F11 0.00901 -0.04383 0.02518
F12 -0.04648 -0.07058 -0.07061
F13 -0.09087 -0.06207 0.13778
F14 -0.10291 -0.06053 -0.07704
F15 -0.09255 0.00991 -0.00288
F16 -0.11843 0.02146 0.08913
F17 -0.02337 0.02525 0.00052
F18 -0.04563 0.01496 0.08340
F19 -0.12296 0.08933 -0.15504
F20 0.10328 0.08884 0.11315
F21 0.06428 0.05169 0.05765
F22 0.35859 -0.01439 -0.35249
F23 0.07290 -0.03077 0.01460
F24 -0.06156 0.00693 0.03842
F25 0.07887 0.05308 0.07827
F26 -0.19903 0.01025 0.19575
F27 -0.08393 0.06366 -0.11888
F28 -0.00077 -0.03058 0.02419
F29 0.05018 0.00650 0.00429
F30 0.05301 0.00701 0.00740
F31 -0.08993 -0.07486 -0.08652
F32 0.04443 0.01679 -0.05500
Ge1 -0.04042 0.06102 0.00771
Ge2 0.09076 -0.04274 0.08546
Sb1 -0.02903 -0.06914 0.07739
Sb2 -0.05575 -0.03419 -0.12800
Sb3 -0.34059 0.15002 0.08370
Bi1 -0.07577 0.13211 0.14088
Bi2 0.04234 -0.07411 -0.03771
Bi3 0.07283 0.06294 -0.01960

strain xy +2%
b1 4×3×3 0.59292808 175.66855537 176.26148346
b2 4×3×3 0.59890017 160.38621832 160.98511849
b3 4×3×3 0.96288844 181.63374725 182.59663569
stress -0.1777 0.0468 0.0093 0.2030 0.0306 1.0483
F1 -0.33356 0.18558 0.02619
F2 0.10546 0.00975 -0.00314
F3 0.26337 -0.21518 0.18157
F4 -0.03749 0.07509 0.03086
F5 0.01259 0.00159 -0.01487
F6 -0.06248 -0.08083 0.01396
F7 0.08934 0.06972 -0.02229
F8 -0.07083 0.03202 -0.00764
F9 -0.07755 -0.00126 0.03676
F10 0.07117 0.05869 -0.01956
F11 0.05163 -0.02528 0.02998
F12 0.11485 0.18429 0.08283
F13 -0.07323 -0.04351 0.06454
F14 0.07697 0.12260 0.05349
F15 0.02511 -0.00933 -0.00041
F16 0.09682 -0.06730 -0.01476
F17 -0.08900 -0.00188 -0.01639
F18 0.21058 -0.18656 -0.01022
F19 -0.16696 0.14694 -0.07697
F20 -0.12897 -0.14677 -0.09716
F21 -0.11362 -0.15919 -0.04529
F22 -0.00316 0.04656 0.01279
F23 0.08301 -0.07124 0.02734
F24 -0.04163 -0.03199 -0.02290
F25 -0.06459 -0.05607 -0.04470
F26 0.02366 -0.07227 0.01827
F27 -0.02634 0.06212 -0.06548
F28 0.05303 0.04234 0.00318
F29 0.00056 -0.02056 0.00808
F30 -0.04686 -0.02619 -0.01472
F31 0.06699 0.03767 0.04524
F32 0.04019 0.06665 -0.04806
Ge1 0.02920 0.01927 -0.06672
Ge2 0.00240 -0.01212 0.04156
Sb1 -0.10668 0.00230 0.11652
Sb2 0.16492 0.08892 0.06926
Sb3 -0.15740 0.04668 -0.14937
Bi1 -0.10290 -0.05294 -0.05396
Bi2 0.09242 0.04322 0.02489
Bi3 0.02893 -0.06150 -0.09271

strain xy -2%
b1 4×3×3 0.59643353 175.66855537 176.26498890
b2 4×3×3 0.60066823 160.38621832 160.98688655
b3 4×3×3 0.96134222 181.63374725 182.59508947
stress 0.1325 -0.0872 -0.0275 -0.2164 -0.0418 -1.0476
F1 0.30996 -0.17865 -0.02270
F2 -0.10427 -0.01475 0.00642
F3 -0.24752 0.20526 -0.16566
F4 0.03162 -0.07139 -0.03024
F5 -0.01792 0.00402 0.01358
F6 0.07182 0.07938 -0.01431
F7 -0.08613 -0.06608 0.02027
F8 0.07109 -0.02929 0.00349
F9 0.07421 0.00063 -0.03859
F10 -0.07574 -0.06039 0.01822
F11 -0.05122 0.02669 -0.02916
F12 -0.12060 -0.19470 -0.08933
F13 0.07261 0.04663 -0.06635
F14 -0.08241 -0.12758 -0.05907
F15 -0.02680 0.01134 0.00182
F16 -0.09509 0.06804 0.01413
F17 0.08764 0.00421 0.01578
F18 -0.18341 0.17073 0.00437
F19 0.15849 -0.13925 0.06634
F20 0.13341 0.15627 0.10581
F21 0.11997 0.17158 0.04716
F22 0.00133 -0.04810 -0.01409
F23 -0.08361 0.07071 -0.02450
F24 0.03933 0.03749 0.01994
F25 0.06108 0.05741 0.05101
F26 -0.02262 0.07647 -0.01800
F27 0.02655 -0.06476 0.06412
F28 -0.06710 -0.05731 -0.00680
F29 0.00299 0.01519 -0.01102
F30 0.04758 0.02281 0.01481
F31 -0.06512 -0.04203 -0.04736
F32 -0.03896 -0.06817 0.04983
Ge1 -0.02750 -0.01759 0.06802
Ge2 0.00116 0.00856 -0.04005
Sb1 0.11478 -0.00376 -0.11438
Sb2 -0.16977 -0.08126 -0.06827
Sb3 0.14906 -0.04603 0.14475
Bi1 0.11397 0.07458 0.06955
Bi2 -0.09955 -0.05396 -0.03795
Bi3 -0.02331 0.05704 0.09840
```

A change of one cycle is a polarisation of one electron's charge times that vector over the volume. For the strain yy the phases change by -0.00468, 0.00289, 0.00137 over 2%. Multiplying by the unstrained vectors, dividing by 577.77 Å³ and by the strain, and taking 1 e/Å² as 16.022 C/m² gives -0.029, 0.034, 0.017 C/m² along x, y and z. Here and below a 3×6 matrix has the polarisation along x, y and z as rows and the strains xx, yy, zz, yz, xz and xy as columns. With the atoms held, and averaged over the symmetry, the piezoelectric tensor e in C/m² is:

```
 0.025  -0.029  -0.002   0.024   0.017  -0.020
-0.012   0.034  -0.024  -0.006   0.007  -0.011
 0.012   0.017  -0.026   0.004  -0.010   0.009
```

Real atoms don't stay put. The strain's forces on them, Λ, shift them by Φ⁻¹Λ, where Φ is the force constants, and the Born charges turn those shifts into a polarisation. The shifts, in Å for a strain of 1, are the following for one atom of each site, along x, y and z:

| Site | xx | yy | zz | yz | xz | xy |
| --- | --- | --- | --- | --- | --- | --- |
| F1 | 2.74 2.21 1.27 | 0.91 -1.33 0.66 | -0.81 -1.94 0.60 | -0.04 -0.86 -0.41 | 0.86 0.36 1.33 | -2.71 -1.83 -0.84 |
| F2 | -0.10 0.59 -0.57 | -0.71 1.09 -0.46 | 0.08 0.11 -0.17 | 0.07 0.16 1.04 | -0.79 0.16 -0.12 | 3.63 0.27 -0.06 |
| F3 | 0.66 1.07 0.51 | 0.48 3.36 0.95 | -0.18 2.02 -1.73 | 0.38 -0.51 1.24 | -0.66 1.04 0.35 | -1.15 -1.92 -1.01 |
| F4 | -0.53 -1.79 -1.02 | -0.50 -0.07 -0.03 | -0.95 -1.57 -1.73 | 0.12 0.34 -0.49 | -0.92 -0.06 -0.04 | 1.00 -0.56 -0.15 |
| F5 | 0.99 -3.36 1.58 | 0.96 -0.67 0.42 | 1.05 -0.74 2.73 | 0.53 1.42 -1.85 | 0.23 -0.94 2.15 | -0.50 1.53 -1.55 |
| F6 | -0.57 -3.59 2.66 | -0.54 1.91 0.25 | 0.42 0.89 -0.88 | -0.25 1.35 0.63 | 0.28 -0.62 0.51 | 0.99 -0.04 -0.76 |
| F7 | 1.24 -5.87 0.71 | 0.19 -2.34 -1.02 | 0.08 -1.53 1.88 | -0.07 -0.85 -1.50 | 0.10 0.17 0.77 | -0.57 0.84 1.20 |
| F8 | 6.06 1.96 0.96 | -1.05 0.20 -0.10 | 1.07 0.69 -1.52 | -1.28 -0.32 -0.63 | 0.77 -0.17 0.51 | -1.23 -0.80 -0.65 |
| F9 | 0.18 -1.55 -0.37 | -0.04 -1.38 -0.12 | 0.12 -2.66 -0.37 | -0.39 -0.05 -1.20 | 0.05 -0.34 0.01 | -0.44 0.15 -0.01 |
| F10 | 0.45 7.08 -2.03 | -0.54 1.53 -1.23 | 0.16 1.80 -2.13 | 0.05 -1.45 1.64 | 0.21 0.25 -1.06 | 1.33 -1.33 0.98 |
| F11 | 1.54 -0.83 1.36 | -0.25 -0.51 0.39 | -0.20 -0.35 1.06 | 0.13 -2.35 -1.61 | -0.19 2.10 1.33 | 0.65 -1.44 -0.94 |
| F12 | 3.07 -0.16 0.05 | 2.60 0.28 0.94 | 1.15 0.05 -0.59 | 0.65 0.35 0.85 | -0.13 -0.49 1.56 | -1.69 1.23 -0.84 |
| F13 | -1.12 0.02 -0.70 | 1.11 -0.97 0.73 | -1.10 -0.98 3.01 | 0.07 2.06 -0.31 | 0.51 -0.26 -0.93 | -1.69 0.55 0.98 |
| F14 | -0.14 0.00 1.60 | 0.94 0.60 0.63 | 0.15 -0.99 2.62 | 1.16 0.90 -0.93 | 0.17 0.05 1.51 | 0.93 -0.09 -0.68 |
| F15 | 0.10 1.62 -0.10 | 0.35 2.43 -0.47 | 0.64 0.88 -0.37 | -0.06 0.00 1.35 | 1.97 -0.05 -0.42 | 1.08 -0.95 0.15 |
| F16 | -2.28 2.80 0.97 | -0.09 0.76 0.83 | 0.18 0.51 2.00 | 0.23 0.16 0.25 | -0.15 0.10 -0.35 | 1.64 0.67 -0.37 |
| F17 | -2.80 1.32 0.67 | 0.16 -0.98 1.05 | -0.46 0.04 1.94 | 0.32 0.23 -1.64 | 0.07 0.13 0.05 | -0.68 0.26 0.04 |
| F18 | -1.53 0.42 -1.89 | 0.58 -0.12 0.96 | 0.40 0.49 1.52 | 0.54 0.97 0.50 | 0.58 0.05 -1.57 | -0.10 -0.11 1.41 |
| F19 | 2.41 -0.28 0.00 | -0.85 -2.77 -1.67 | 0.80 0.25 -2.48 | -0.07 0.40 0.72 | -0.74 -0.89 0.73 | -0.04 2.26 -0.20 |
| F20 | 1.80 -0.32 -1.24 | 0.28 -0.05 -0.51 | -1.07 0.53 0.13 | -1.08 -0.87 0.62 | 1.24 0.21 -1.17 | -3.72 0.25 0.82 |
| F21 | 0.49 0.67 -0.01 | -3.21 0.68 -0.87 | -1.31 1.25 -1.17 | -0.68 -0.43 0.84 | -1.13 0.50 -1.23 | 0.29 -1.33 -0.09 |
| F22 | 2.85 0.20 -0.21 | -0.62 0.39 -0.71 | -0.69 1.61 -4.61 | 0.00 -1.60 1.14 | -0.72 0.42 1.61 | -0.69 1.69 -0.50 |
| F23 | -6.17 -0.30 -1.87 | -1.35 2.50 -1.53 | -0.60 1.21 -2.65 | 1.67 -0.17 2.16 | -1.46 -0.65 -0.73 | 3.27 0.00 1.18 |
| F24 | -2.72 -0.25 0.58 | 0.48 -1.40 0.91 | 0.19 -0.42 2.57 | -0.07 1.06 -0.88 | 0.40 0.18 0.02 | -0.98 -0.50 -0.60 |
| F25 | -3.58 1.10 0.36 | -0.44 -1.52 0.73 | -2.39 -0.05 -0.39 | 0.38 0.02 -0.95 | -1.47 -0.01 -0.19 | 0.62 0.43 -0.27 |
| F26 | 0.36 0.51 -0.24 | 0.70 1.80 0.42 | 0.79 1.06 -0.41 | 0.13 0.81 1.08 | -0.41 -0.33 -0.67 | -0.63 -1.13 -0.61 |
| F27 | -1.82 -4.18 -0.24 | 1.90 -2.16 0.13 | -0.46 -0.97 3.94 | -0.08 2.61 -0.45 | 1.28 -1.96 -0.97 | -1.96 3.16 2.06 |
| F28 | 0.19 0.10 -0.91 | 0.19 0.42 -1.04 | 0.79 -0.68 -1.27 | -0.22 0.54 -0.99 | 0.04 0.30 -0.87 | 0.72 -0.19 0.33 |
| F29 | -0.80 0.06 0.63 | -0.94 0.41 -0.27 | -0.27 1.07 -2.81 | -0.52 -0.27 0.28 | -0.88 -1.14 0.08 | 0.90 0.36 -0.40 |
| F30 | -3.57 -1.39 -0.86 | -0.79 -3.18 -0.45 | 0.13 -0.24 0.34 | -0.83 -2.24 0.33 | -1.19 1.58 -1.35 | -0.24 -0.88 1.93 |
| F31 | 0.59 1.02 -0.79 | 0.12 1.57 -0.24 | 2.14 0.14 0.18 | 0.22 0.14 0.39 | 0.57 0.16 -0.17 | 2.00 0.16 -0.16 |
| F32 | 0.40 0.83 0.30 | 1.18 0.67 0.66 | 0.61 -0.26 0.83 | -0.41 -1.72 -0.45 | 1.24 0.62 0.46 | -0.50 -0.28 0.36 |
| Ge1 | 0.21 1.15 0.12 | -0.45 1.59 -0.29 | 0.23 1.36 -1.70 | -0.09 -0.08 1.13 | 0.18 -0.47 -0.43 | 1.19 -0.55 0.01 |
| Ge2 | -0.79 0.99 -0.27 | -0.48 0.19 0.37 | -0.39 -0.12 0.27 | 0.00 0.23 -0.32 | -0.56 0.16 -0.26 | 1.20 0.26 -0.16 |
| Sb1 | -0.84 -2.51 0.38 | 0.18 -2.16 -0.03 | 0.05 -0.92 2.26 | -0.04 -0.08 -1.08 | 0.30 0.37 0.20 | -0.87 0.36 0.49 |
| Sb2 | 0.07 0.39 -0.22 | 1.07 -0.42 0.51 | -0.15 -0.93 1.83 | 0.38 0.20 -0.41 | 0.86 0.36 -0.12 | -1.15 -0.27 0.39 |
| Sb3 | 1.76 0.32 -0.05 | -0.10 0.50 -0.23 | 0.26 0.99 -2.41 | -0.03 -0.28 1.13 | -0.60 -0.11 0.38 | -0.87 0.01 -0.68 |
| Bi1 | -0.86 -0.51 -0.49 | -0.51 -0.41 -0.32 | -0.25 -1.28 0.90 | -0.32 0.23 -1.17 | 0.49 -0.79 -0.87 | -0.48 0.06 -0.24 |
| Bi2 | 0.76 -0.11 -1.05 | 0.02 -0.39 -0.04 | 0.34 0.36 -1.35 | -0.06 0.21 0.42 | -0.07 0.13 -0.01 | 0.95 0.58 -0.14 |
| Bi3 | 1.34 0.58 0.43 | -0.92 -0.03 0.10 | -0.56 -0.68 0.12 | -0.45 -0.25 -0.48 | -0.32 -0.13 -0.04 | 0.50 -0.90 -0.41 |

They add this to e, in C/m²:

```
 0.422  -0.131  -0.126  -0.090   0.064  -0.109
 0.007  -0.248  -0.217   0.021  -0.007  -0.095
-0.116  -0.006   0.034  -0.126  -0.158  -0.102
```

So the whole tensor is:

```
 0.447  -0.161  -0.128  -0.066   0.081  -0.129
-0.005  -0.214  -0.241   0.014   0.001  -0.106
-0.104   0.011   0.008  -0.122  -0.168  -0.093
```

Its largest entry has a size of 0.45 ± 0.01 C/m². Worked out again, it changes by 0.004 with every frequency raised by 0.15%, as the tests moved the first frozen mode, with its noise added in quadrature. With the field's response in HSE06 instead it is 0.44 C/m², which the error bar leaves out.

The same shifts lower the elastic constants by ΛᵀΦ⁻¹Λ/V, from a mean of 226.6 GPa for C₁₁, C₂₂ and C₃₃ with the atoms held to 65.7. At zero field, in GPa, they are:

```
83.1  13.1   8.9   3.4  -2.9   8.6
13.1  58.0  16.6   9.8  -2.3   5.6
 8.9  16.6  56.1  -0.6  -0.9   2.1
 3.4   9.8  -0.6  14.2   0.3  -1.4
-2.9  -2.3  -0.9   0.3  15.1   2.6
 8.6   5.6   2.1  -1.4   2.6   7.3
```

The response to a stress is d = e C⁻¹, in pC/N:

```
 10.33    2.22   -3.12  -12.92   14.37  -38.04
  2.33   -1.45   -3.61   -0.36    2.86  -16.11
  0.03    3.57   -0.63  -12.38   -7.77  -14.86
```

Over all directions, the largest longitudinal coefficient, the charge on two faces for a force across them, is 21.3 ± 1.8 pC/N, along (0.87, -0.41, 0.28). Worked out again, it changes by 1.78 with every frequency raised by 0.15%, as the tests moved the first frozen mode, with its noise added in quadrature. With the field's response in HSE06 instead it is 21.2 pC/N, which the error bar leaves out. The strained cells' mesh, cutoff and step weren't tested, and aren't in these error bars. In Kelvin's form, which doubles the shear constants, the lowest eigenvalue of the elastic constants is 8.2 GPa.

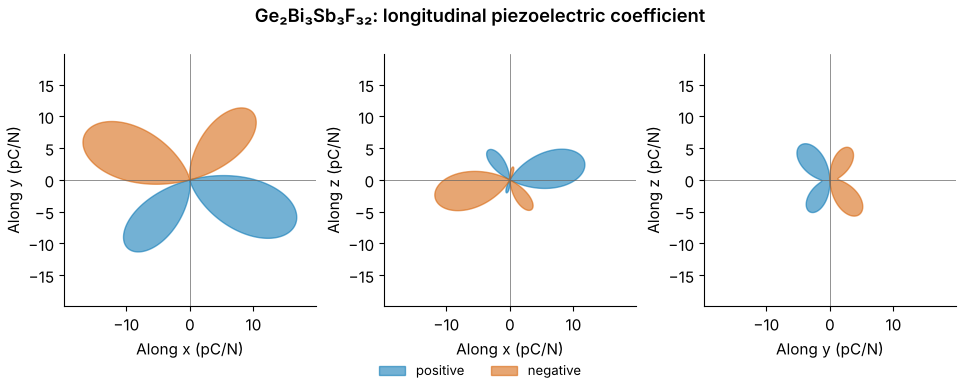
The longitudinal piezoelectric coefficient of polymorph F2 of Ge2Bi3Sb3F32 in the three Cartesian planes. The distance from the centre is its size along that direction, and the colour its sign. A plane that looks empty has almost none.

## Polarisation

The point group 1 is polar. A polarisation has a meaning only against a non-polar reference, and the nearest centrosymmetric arrangement that was found in this cell needs an atom to move by 2.11 Å, so none is given.

## Second harmonics

Third-order perturbation theory in r²SCAN gives the electrons' static second-order susceptibility, half of which is the second-harmonic tensor. In pm/V, with the harmonic's polarisation as rows and the pump's pairs xx, yy, zz, yz, xz and xy as columns, it returned the susceptibility:

```
-0.5863  -0.0019   0.3437  -0.1376  -0.2196  -0.0411
-0.0411  -0.3107  -0.4816   0.1355  -0.1376  -0.0019
-0.2196   0.1355   0.8066  -0.4816   0.3437  -0.1376
```

Halved and averaged over the symmetry, that is:

```
-0.293  -0.001   0.172  -0.069  -0.110  -0.021
-0.021  -0.155  -0.241   0.068  -0.069  -0.001
-0.110   0.068   0.403  -0.241   0.172  -0.069
```

The largest static second-harmonic coefficient is d₃₃ = 0.403 ± 0.009 pm/V, and the root mean square for a powder is 0.305. That error bar is the program's own bound. These are the limits at long wavelength. The indices' dispersion, which decides whether the phases can be matched, isn't included.

The error bars are numerical, and rounded up. They leave out the functional's own error, which is usually the larger, and all effects of temperature.

```
Our DFT code, r²SCAN+rVV10, the stress and forces of a strained cell: 40 atoms (P1 at rest), 12 s (median of 12 runs) on one NVIDIA GB200 GPU
```

## Limits

All values are at 0 K, for a single domain.
